# Growing a film: the amorphous limit and substrates: MnVFeCl8, polymorph F3

The nominal charges in MnVFeCl8 are Mn +2, V +4, Fe +2 and Cl -1.

Five copies of S1, of 110 atoms each, were melted in the learned potential at 1600 K, which is superheated and no melting point, and held there for 8 ps. Each liquid was relaxed as it stood, and also cooled from 1200 to 320 K at 27.5 K/ps and then relaxed.

To melt it, the crystal was expanded and heated in steps. The slowest element's mean square displacement in each step, as the median of the five, and then in each held liquid over its second half:
```
1200 K  0.81 Å²
1600 K  4.46 Å²
in the liquids: 9.3 9.5 9.6 6.6 5.7 Å²
```

Energies in meV/atom at 0 K. Strongest Bragg peak (S1 has 0.96; above 0.5 not counted as a glass). Share of the nominal anions bonded to another one.
```
melt  quench   E - E(S1)  V/V(S1)  Bragg peak  paired anions
   1  at once     +109.0     1.23        0.17           0.00
   2  at once     +111.0     1.25        0.15           0.00
   3  at once     +111.6     1.22        0.16           0.00
   4  at once     +107.9     1.21        0.18           0.00
   5  at once     +109.1     1.20        0.19           0.00
   1  cooled       +94.5     1.27        0.18           0.00
   2  cooled       +97.6     1.25        0.16           0.00
   3  cooled       +98.4     1.30        0.12           0.00
   4  cooled       +97.2     1.23        0.12           0.00
   5  cooled       +92.0     1.31        0.18           0.00
at once: 5 glasses, lowest +107.9, mean +109.7, standard deviation 1.5
cooled: 5 glasses, lowest +92.0, mean +95.9, standard deviation 2.6
```

The samples are small and were cooled in picoseconds, so a real amorphous film would lie lower, and the limit is an upper bound. The standard deviation is between melts, and leaves out the error of the potential. Only lattices were compared, with nothing calculated of the interface or of reactions at it. Matches in large cells often arise by chance.

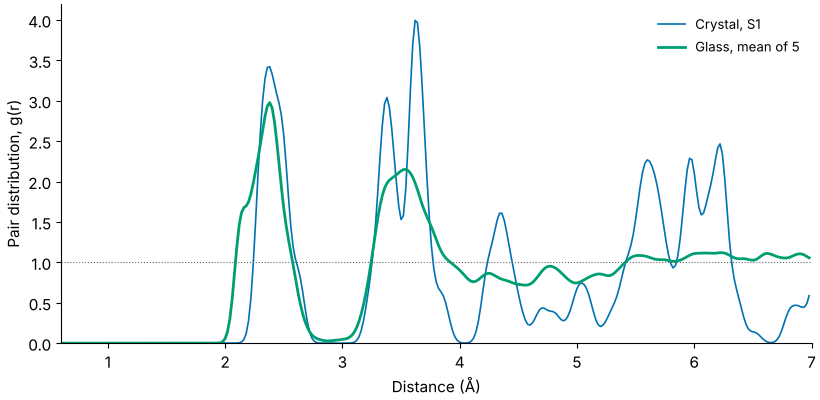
The pair distribution of all atoms in S1 and in the cooled glasses, broadened by 0.05 Å.

Each close polymorph's matches follow. Planes are indexed in the conventional cell on the first line, and a positive strain stretches the film.

```
F3: P-1, a b c 6.166 6.760 13.952, angles 90.9 102.7 116.7, from DFT, at this ordering's positions with shared sites taken as one
substrate  face        film plane  cells, film:substrate  area (Å²)  film's strains (%)
BaF2       (0 0 1)     (0 0 1)                       2:4       76.0  +2.18 -0.05
GaP        (1 1 1)     (1 0 -1)                      1:7       89.7  +0.06 -2.74
Si         (1 1 1)     (1 0 -1)                      1:7       89.5  -0.03 -2.82
Cu         (1 1 1)     (1 0 0)                      1:17       93.3  +0.82 -1.83
substrates that match: 4 of 29
```

```
F2: P-1, a b c 6.169 7.125 12.182, angles 90.3 99.9 106.5, from DFT, at this ordering's positions with shared sites taken as one
substrate  face        film plane  cells, film:substrate  area (Å²)  film's strains (%)
AlN        (0 0 0 1)   (0 1 -1)                     1:10       83.3  +2.07 -1.76
InP        (1 1 1)     (1 0 0)                       1:6       90.0  +2.55 +1.15
SiC        (0 0 0 1)   (0 1 -1)                     1:10       81.8  +1.16 -2.63
Ge         (1 1 1)     (0 0 1)                       2:6       83.1  +1.39 -2.79
GaAs       (1 1 1)     (0 0 1)                       2:6       82.9  +1.31 -2.87
LiF        (0 0 1)     (0 0 1)                      2:11       87.0  +2.99 +0.24
substrates that match: 6 of 29
```

```
S32: P1, a b c 6.164 12.782 14.156, angles 65.1 89.7 84.7, from DFT
substrates that match: 0 of 29
```

```
S30: P1, a b c 6.164 12.802 14.167, angles 65.0 89.9 84.9, from DFT
substrates that match: 0 of 29
```

```
S78: P2/c, a b c 6.079 7.206 23.206, angles 90.0 95.0 90.0, from DFT
substrate  face        film plane  cells, film:substrate  area (Å²)  film's strains (%)
MgO        (0 0 1)     (0 0 1)                      2:10       87.6  +2.70 -2.61
InP        (1 1 1)     (0 0 1)                       2:6       90.0  +2.71 +0.04
substrates that match: 2 of 29
```

```
S81: P2/c, a b c 6.083 7.205 23.471, angles 90.0 100.0 90.0, from DFT
substrate  face        film plane  cells, film:substrate  area (Å²)  film's strains (%)
InP        (1 1 1)     (0 0 1)                       2:6       90.0  +2.65 +0.06
MgO        (0 0 1)     (0 0 1)                      2:10       87.6  +2.72 -2.66
substrates that match: 2 of 29
```

```
S82: P1, a b c 6.082 7.202 23.219, angles 90.0 95.1 90.1, from DFT
substrate  face        film plane  cells, film:substrate  area (Å²)  film's strains (%)
InP        (1 1 1)     (0 0 1)                       2:6       90.0  +2.66 +0.11
MgO        (0 0 1)     (0 0 1)                      2:10       87.6  +2.77 -2.66
substrates that match: 2 of 29
```

```
F1: Pmna, a b c 7.193 7.104 9.848, angles 90.0 90.0 90.0, from DFT, at this ordering's positions with shared sites taken as one
substrate  face        film plane  cells, film:substrate  area (Å²)  film's strains (%)
Ge         (1 1 0)     (1 0 0)                       1:3       67.8  -0.55 -2.52
GaAs       (1 1 0)     (1 0 0)                       1:3       67.7  -0.63 -2.60
KTaO3      (1 1 0)     (1 0 0)                       1:3       67.3  -0.95 -2.91
InP        (1 1 1)     (1 0 1)                       1:6       90.0  +2.40 +1.49
LiF        (0 0 1)     (0 0 1)                      2:13      102.8  +0.93 -0.33
TiO2       (0 0 1)     (0 0 1)                       2:5      105.0  +2.00 +0.73
substrates that match: 11 of 29, the first 6 shown
```

```
S71: C2/m, a b c 12.214 14.356 6.145, angles 90.0 109.6 90.0, from DFT
substrate  face        film plane  cells, film:substrate  area (Å²)  film's strains (%)
LiF        (0 0 1)     (2 0 -1)                     1:13      102.8  +1.46 -0.11
Pt         (1 1 1)     (2 0 -1)                     1:15      100.2  +0.55 -1.72
TiO2       (0 0 1)     (2 0 -1)                      1:5      105.0  +2.54 +0.95
MgF2       (0 0 1)     (2 0 -1)                      1:5      105.6  +2.82 +1.22
KCl        (0 0 1)     (2 0 -1)                      1:5       97.0  -1.42 -2.95
SiC        (0 0 0 1)   (1 1 0)                      2:14      114.6  +2.21 -0.87
substrates that match: 7 of 29, the first 6 shown
```

Those substrates' conventional cells, in Å, as relaxed in r²SCAN+rVV10:
```
BaF2     Fm-3m     6.166 6.166 6.166
GaP      F-43m     5.439 5.439 5.439
Si       Fd-3m     5.434 5.434 5.434
Cu       Fm-3m     3.561 3.561 3.561
AlN      P6_3mc    3.101 3.101 4.969
InP      F-43m     5.887 5.887 5.887
SiC      P6_3mc    3.074 3.074 10.063
Ge       Fd-3m     5.654 5.654 5.654
GaAs     F-43m     5.649 5.649 5.649
LiF      Fm-3m     3.977 3.977 3.977
MgO      Fm-3m     4.187 4.187 4.187
KTaO3    Pm-3m     3.982 3.982 3.982
TiO2     P4_2/mnm  4.583 4.583 2.951
Pt       Fm-3m     3.929 3.929 3.929
MgF2     P4_2/mnm  4.595 4.595 3.030
KCl      Fm-3m     6.230 6.230 6.230
```
